# The search for the structures of MgTiH2N

The nominal charges in MgTiH2N are Mg +2, Ti +3, H -1 and N -3. A search relaxed 32798 starts, in cells of up to 60 atoms, and found 2889 distinct states, numbered from the lowest. These energies come from a learned interatomic potential, not from DFT, and are for static structures at zero pressure. They are in meV per atom above the lowest state. A structure is given by its space group, its conventional cell in Å and degrees, and one atom of each site, with its Wyckoff position and fractional coordinates. Wave vectors and meshes refer to the primitive cell that was calculated, which isn't always the one printed. An atom's neighbours are those within 1.2 times the distance of its nearest, with each distance scaled by the two atoms' covalent radii, and any within the sum of those radii.

## The course of the search

Of the states, 32 lie within 5 meV/atom of the lowest, 81 within 10, 273 within 25, 864 within 50 and 1521 within 100. After the first search, 3 more lineages each began from starts of their own, and then all were merged. Before the merger the first search ended at +1.6 meV/atom, and the others at +1.6, +1.6 and +1.6. No start reached the lowest state directly: it came from changing or reordering another, so a lower state may well exist. Within 50 meV/atom of it, starts reached 858 states, 547 of them only once and 95 twice. By the Chao1 estimate about 1556 more in that range were missed.

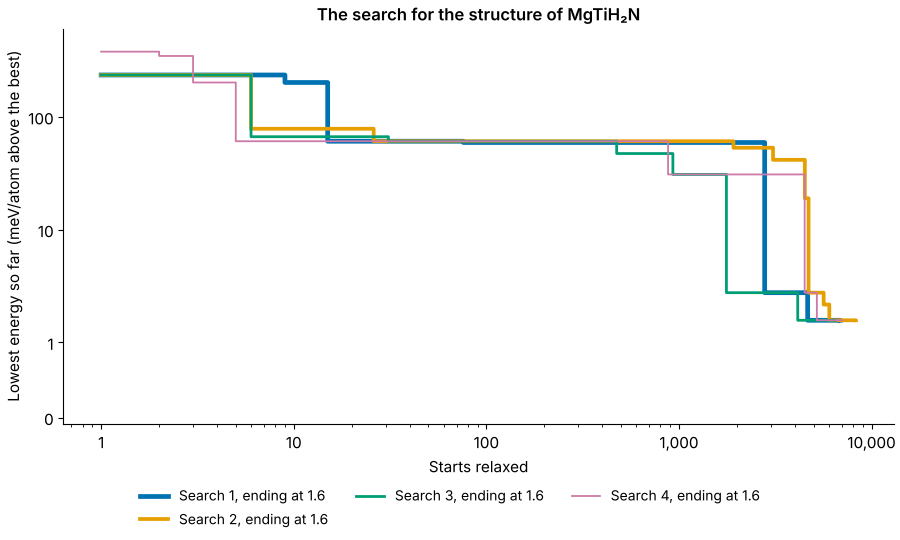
The lowest energy against the number of starts in 4 independent searches, which ended at 1.6, 1.6, 1.6 and 1.6 meV/atom above the lowest state. They were then merged, and 3,960 more starts, not shown, lowered it by 1.6 meV/atom. The energy axis is linear up to 1 meV/atom and logarithmic above.

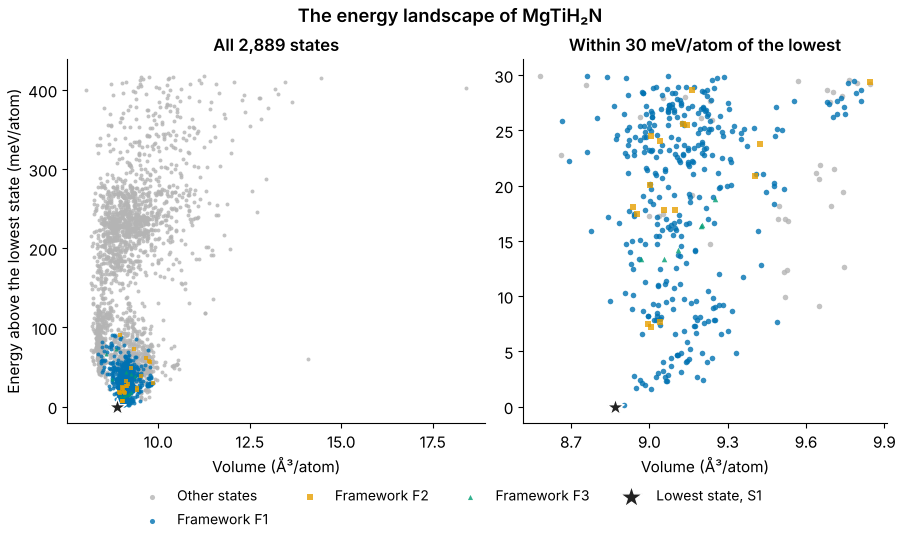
The energy and volume of the 2,889 states that the search relaxed fully, of which 397 lie within 30 meV/atom of the lowest. The lowest, S1, has space group P1 and 8.87 Å³/atom. Only the lower starts were followed to the end, so high states are under-counted. A framework's colour marks any state that loosely matches its geometry, in a cell of any size.

## The low-lying structures

S1, with 60 atoms in the cell that was calculated:
P1; a 5.220, b 5.220, c 22.749, α 83.4, β 83.4, γ 60.0
Mg 0.586 0.736 0.266
Mg 0.975 0.790 0.097
Mg 0.752 0.570 0.766
Mg 0.476 0.630 0.597
Mg 0.253 0.403 0.266
Mg 0.638 0.464 0.097
Mg 0.426 0.244 0.744
Mg 0.139 0.293 0.597
Mg 0.927 0.077 0.243
Mg 0.313 0.127 0.097
Mg 0.086 0.903 0.767
Mg 0.813 0.956 0.597
Ti 0.345 0.495 0.988
Ti 0.881 0.363 0.381
Ti 0.846 0.664 0.487
Ti 0.380 0.867 0.882
Ti 0.013 0.163 0.988
Ti 0.550 0.031 0.381
Ti 0.514 0.328 0.488
Ti 0.049 0.530 0.882
Ti 0.677 0.831 0.988
Ti 0.213 0.700 0.381
Ti 0.178 0.996 0.487
Ti 0.712 0.198 0.882
H 0.892 0.703 0.349
H 0.628 0.779 0.139
H 0.909 0.369 0.299
H 0.933 0.731 0.226
H 0.391 0.548 0.849
H 0.795 0.612 0.639
H 0.408 0.916 0.799
H 0.432 0.602 0.726
H 0.553 0.382 0.349
H 0.294 0.446 0.139
H 0.599 0.059 0.299
H 0.581 0.436 0.226
H 0.052 0.209 0.849
H 0.460 0.277 0.644
H 0.098 0.535 0.799
H 0.080 0.250 0.726
H 0.231 0.042 0.349
H 0.959 0.111 0.144
H 0.219 0.749 0.299
H 0.286 0.083 0.226
H 0.731 0.870 0.849
H 0.129 0.946 0.639
H 0.718 0.226 0.799
H 0.785 0.897 0.726
N 0.662 0.146 0.040
N 0.530 0.680 0.436
N 0.827 0.312 0.540
N 0.696 0.514 0.936
N 0.326 0.814 0.040
N 0.196 0.347 0.436
N 0.495 0.980 0.540
N 0.362 0.180 0.936
N 0.994 0.477 0.040
N 0.863 0.013 0.436
N 0.163 0.644 0.540
N 0.029 0.847 0.936
Mg has 6 or 7 H/N at 1.88–2.24 Å; Ti has 6 or 7 H/N at 1.86–2.13 Å; Ti–Ti contacts of 2.95–3.02 Å.
Volume 8.87 Å³/atom. Energy 0.0 meV/atom.
By those neighbours, the Mg polyhedra share corners and edges with one another and form sheets; the Ti polyhedra share corners and edges with one another and form sheets. All the bonds between cations and anions together form a three-dimensional network.

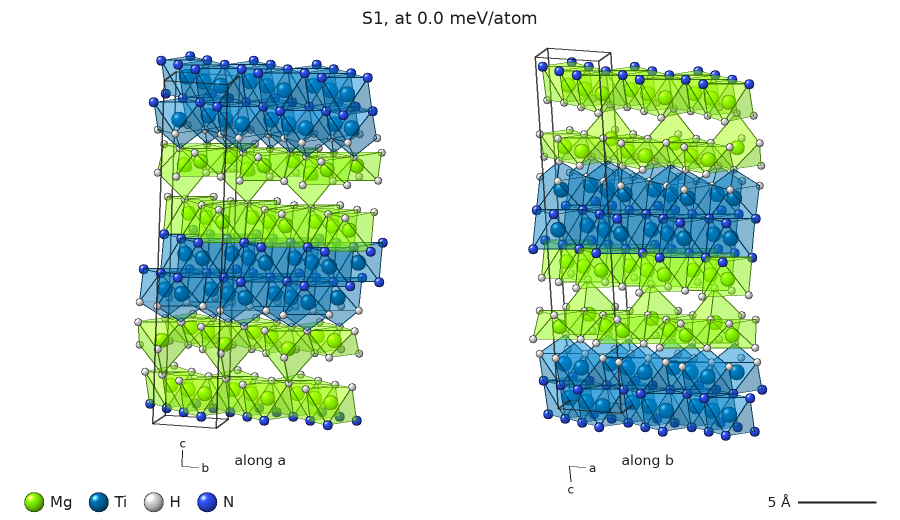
S1, at 0.0 meV/atom, seen along a (left) and along b (right), with its conventional cell outlined. Polyhedra are drawn round Mg and Ti.

S2, with 20 atoms in the cell that was calculated:
Cmc21; a 3.016, b 5.224, c 22.610, α 90.0, β 90.0, γ 90.0
Mg 4a 0.500 0.333 0.738
Mg 4a 0.000 0.168 0.902
Ti 4a 0.500 0.335 0.011
Ti 4a 0.000 0.500 0.617
H 4a 0.000 0.166 0.649
H 4a 0.500 0.335 0.859
H 4a 0.000 0.500 0.699
H 4a 0.000 0.166 0.772
N 4a 0.500 0.001 0.960
N 4a 0.500 0.333 0.563
Mg has 6 H/N at 1.91–2.17 Å; Ti has 6 or 7 H/N at 1.85–2.13 Å; Ti–Ti contacts of 2.96–3.02 Å.
Volume 8.90 Å³/atom. Energy +0.2 meV/atom.
By those neighbours, the Mg polyhedra share edges with one another and form sheets; the Ti polyhedra share corners and edges with one another and form sheets. All the bonds between cations and anions together form sheets.

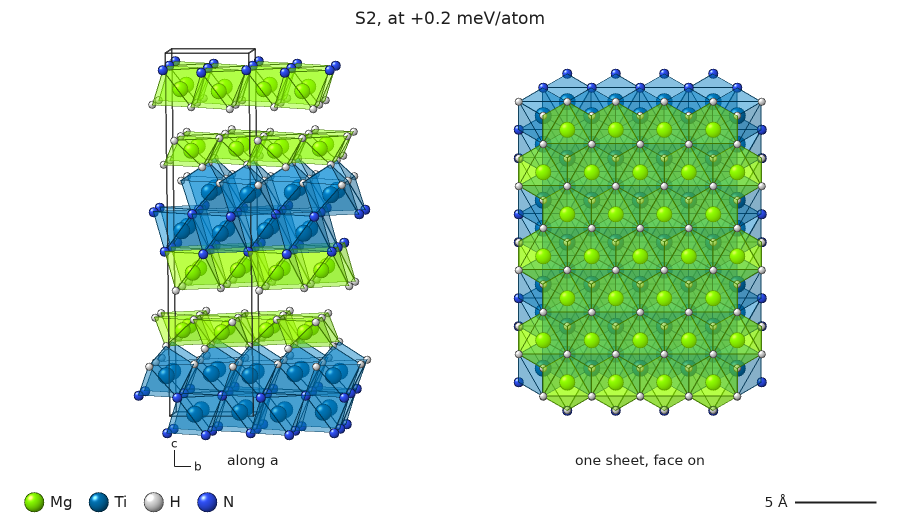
S2, at +0.2 meV/atom, seen along a (left) and as one sheet, face on (right), with its conventional cell outlined. Polyhedra are drawn round Mg and Ti.

S3, with 10 atoms in the cell that was calculated:
R3m; a 3.013, b 3.013, c 34.353, α 90.0, β 90.0, γ 120.0
Mg 3a 0.667 0.333 0.452
Mg 3a 0.000 0.000 0.340
Ti 3a 0.000 0.000 0.524
Ti 3a 0.333 0.667 0.594
H 3a 0.000 0.000 0.615
H 3a 0.333 0.667 0.648
H 3a 0.333 0.667 0.363
H 3a 0.000 0.000 0.424
N 3a 0.667 0.333 0.558
N 3a 0.333 0.667 0.490
Mg has 6 H/N at 1.91–2.17 Å; Ti has 6 or 7 H/N at 1.85–2.13 Å; Ti–Ti contacts of 2.97–3.01 Å.
Volume 9.01 Å³/atom. Energy +1.6 meV/atom.
By those neighbours, the Mg polyhedra share edges with one another and form sheets; the Ti polyhedra share corners and edges with one another and form sheets. All the bonds between cations and anions together form sheets.

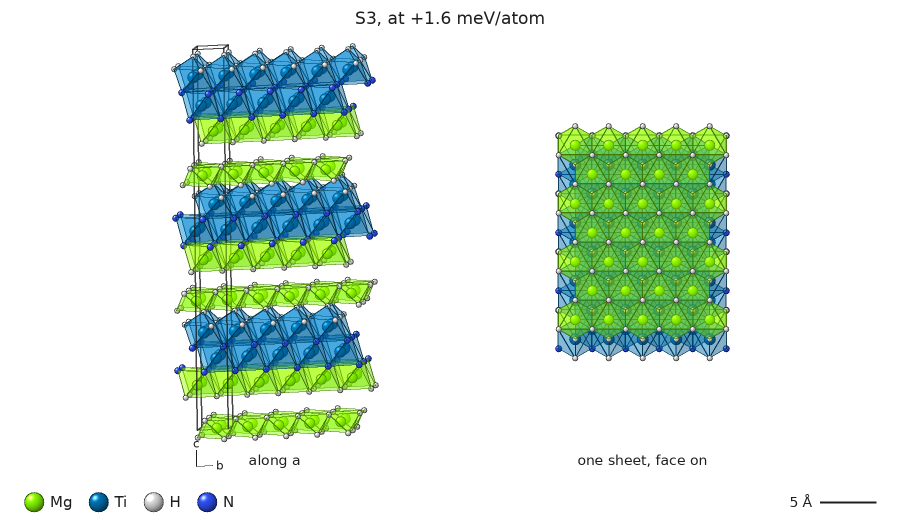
S3, at +1.6 meV/atom, seen along a (left) and as one sheet, face on (right), with its conventional cell outlined. Polyhedra are drawn round Mg and Ti.

S4, with 30 atoms in the cell that was calculated:
Cm; a 5.217, b 9.036, c 11.521, α 90.0, β 98.7, γ 90.0
Mg 4b 0.779 0.333 0.338
Mg 4b 0.996 0.332 0.992
Mg 2a 0.765 0.000 0.294
Mg 2a 0.001 0.000 0.993
Ti 4b 0.091 0.166 0.776
Ti 4b 0.189 0.334 0.566
Ti 2a 0.187 0.000 0.566
Ti 2a 0.594 0.000 0.777
H 4b 0.003 0.170 0.502
H 4b 0.693 0.333 0.078
H 4b 0.645 0.155 0.403
H 4b 0.928 0.176 0.257
H 2a 0.696 0.000 0.088
H 2a 0.494 0.000 0.502
H 2a 0.111 0.000 0.403
H 2a 0.400 0.000 0.257
N 4b 0.292 0.334 0.879
N 4b 0.891 0.333 0.673
N 2a 0.294 0.000 0.879
N 2a 0.891 0.000 0.673
Mg has 6 H/N at 1.88–2.17 Å; Ti has 6 or 7 H/N at 1.86–2.13 Å; Ti–Ti contacts of 2.95–3.02 Å.
Volume 8.95 Å³/atom. Energy +1.7 meV/atom.
By those neighbours, the Mg polyhedra share edges with one another and form sheets; the Ti polyhedra share corners and edges with one another and form sheets. All the bonds between cations and anions together form sheets.

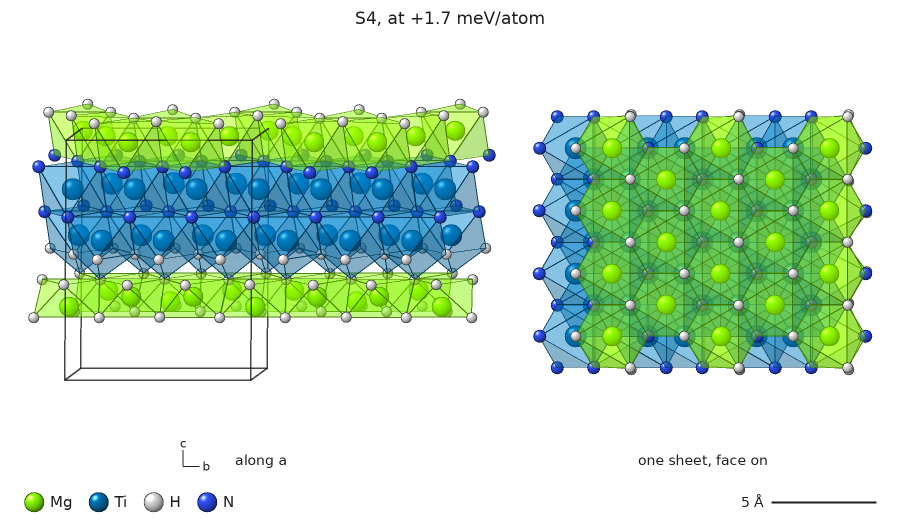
S4, at +1.7 meV/atom, seen along a (left) and as one sheet, face on (right), with its conventional cell outlined. Polyhedra are drawn round Mg and Ti.

S5, with 30 atoms in the cell that was calculated:
P1; a 3.014, b 3.014, c 34.284, α 87.5, β 87.5, γ 60.0
Mg 0.865 0.185 0.016
Mg 0.494 0.818 0.125
Mg 0.753 0.078 0.347
Mg 0.381 0.703 0.460
Mg 0.308 0.629 0.681
Mg 0.939 0.257 0.794
Ti 0.444 0.768 0.275
Ti 0.134 0.458 0.205
Ti 0.999 0.320 0.610
Ti 0.688 0.009 0.539
Ti 0.556 0.875 0.944
Ti 0.246 0.565 0.873
H 0.474 0.798 0.185
H 0.152 0.476 0.151
H 0.835 0.158 0.102
H 0.522 0.842 0.044
H 0.029 0.350 0.518
H 0.706 0.027 0.485
H 0.055 0.377 0.437
H 0.410 0.735 0.376
H 0.586 0.905 0.852
H 0.613 0.931 0.771
H 0.264 0.582 0.819
H 0.965 0.286 0.710
N 0.788 0.113 0.241
N 0.099 0.424 0.309
N 0.343 0.664 0.575
N 0.654 0.975 0.644
N 0.901 0.220 0.909
N 0.211 0.531 0.978
Mg has 6 or 7 H/N at 1.91–2.17 Å; Ti has 6 or 7 H/N at 1.85–2.13 Å; Ti–Ti contacts of 2.96–3.01 Å.
Volume 8.98 Å³/atom. Energy +2.0 meV/atom.
By those neighbours, the Mg polyhedra share edges with one another and form sheets; the Ti polyhedra share corners and edges with one another and form sheets. All the bonds between cations and anions together form sheets.

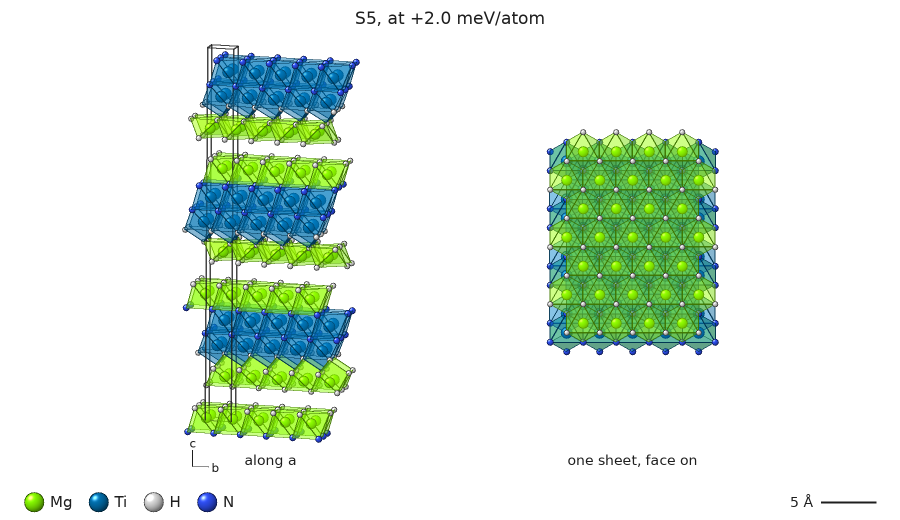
S5, at +2.0 meV/atom, seen along a (left) and as one sheet, face on (right), with its conventional cell outlined. Polyhedra are drawn round Mg and Ti.

S6, with 20 atoms in the cell that was calculated:
R3m; a 3.015, b 3.015, c 68.387, α 90.0, β 90.0, γ 120.0
Mg 3a 0.000 0.000 0.179
Mg 3a 0.667 0.333 0.234
Mg 3a 0.333 0.667 0.012
Mg 3a 0.000 0.000 0.068
Ti 3a 0.333 0.667 0.274
Ti 3a 0.667 0.333 0.309
Ti 3a 0.333 0.667 0.108
Ti 3a 0.667 0.333 0.143
H 3a 0.333 0.667 0.247
H 3a 0.000 0.000 0.222
H 3a 0.667 0.333 0.193
H 3a 0.667 0.333 0.264
H 3a 0.333 0.667 0.081
H 3a 0.667 0.333 0.056
H 3a 0.000 0.000 0.026
H 3a 0.667 0.333 0.097
N 3a 0.000 0.000 0.292
N 3a 0.333 0.667 0.326
N 3a 0.000 0.000 0.126
N 3a 0.333 0.667 0.160
Mg has 6 or 7 H/N at 1.91–2.17 Å; Ti has 6 or 7 H/N at 1.85–2.13 Å; Ti–Ti contacts of 2.96–3.01 Å.
Volume 8.97 Å³/atom. Energy +2.2 meV/atom.
By those neighbours, the Mg polyhedra share edges with one another and form sheets; the Ti polyhedra share corners and edges with one another and form sheets. All the bonds between cations and anions together form sheets.

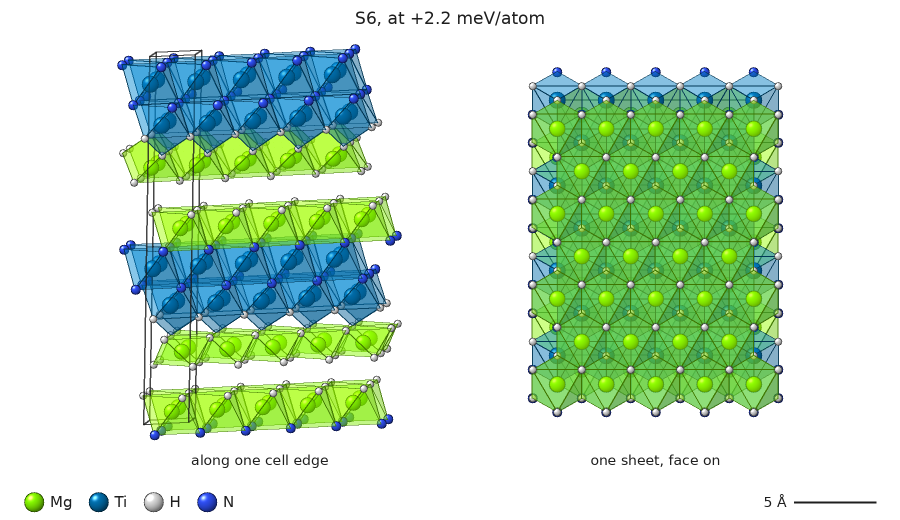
S6, at +2.2 meV/atom, seen along one cell edge (left) and as one sheet, face on (right), with its smallest cell outlined. Polyhedra are drawn round Mg and Ti where four to nine neighbours enclose it.

S7, with 20 atoms in the cell that was calculated:
P1; a 3.013, b 3.013, c 23.125, α 86.5, β 86.5, γ 60.0
Mg 0.459 0.649 0.738
Mg 0.747 0.926 0.899
Mg 0.649 0.820 0.227
Mg 0.559 0.755 0.409
Ti 0.382 0.558 0.006
Ti 0.162 0.354 0.620
Ti 0.860 0.054 0.516
Ti 0.017 0.191 0.110
H 0.819 0.011 0.652
H 0.427 0.607 0.856
H 0.137 0.328 0.701
H 0.782 0.972 0.772
H 0.341 0.514 0.141
H 0.906 0.102 0.367
H 0.993 0.165 0.190
H 0.304 0.475 0.263
N 0.064 0.241 0.955
N 0.511 0.704 0.567
N 0.208 0.404 0.466
N 0.700 0.875 0.057
Mg has 6 H/N at 1.91–2.18 Å; Ti has 6 or 7 H/N at 1.85–2.13 Å; Ti–Ti contacts of 2.96–3.01 Å.
Volume 9.07 Å³/atom. Energy +2.3 meV/atom.
By those neighbours, the Mg polyhedra share edges with one another and form sheets; the Ti polyhedra share corners and edges with one another and form sheets. All the bonds between cations and anions together form sheets.

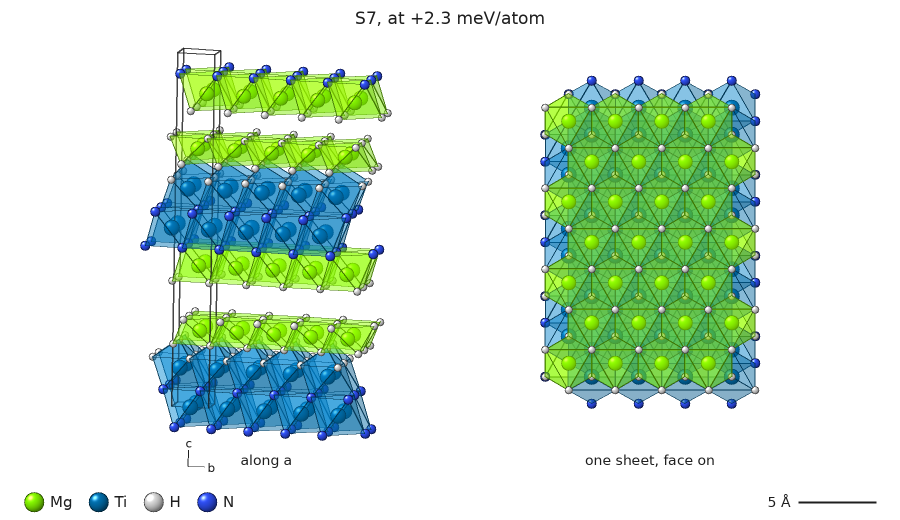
S7, at +2.3 meV/atom, seen along a (left) and as one sheet, face on (right), with its conventional cell outlined. Polyhedra are drawn round Mg and Ti.

S8, with 20 atoms in the cell that was calculated:
Cm; a 5.218, b 3.012, c 23.070, α 90.0, β 90.0, γ 90.0
Mg 2a 0.458 0.000 0.461
Mg 2a 0.124 0.000 0.293
Mg 2a 0.123 0.000 0.964
Mg 2a 0.458 0.000 0.789
Ti 2a 0.457 0.000 0.175
Ti 2a 0.290 0.500 0.071
Ti 2a 0.291 0.500 0.672
Ti 2a 0.125 0.000 0.568
H 2a 0.457 0.000 0.256
H 2a 0.290 0.500 0.328
H 2a 0.125 0.000 0.418
H 2a 0.290 0.500 0.207
H 2a 0.291 0.500 0.753
H 2a 0.124 0.000 0.825
H 2a 0.290 0.500 0.922
H 2a 0.125 0.000 0.704
N 2a 0.123 0.000 0.122
N 2a 0.457 0.000 0.021
N 2a 0.458 0.000 0.619
N 2a 0.292 0.500 0.518
Mg has 6 H/N at 1.91–2.18 Å; Ti has 6 or 7 H/N at 1.85–2.13 Å; Ti–Ti contacts of 2.97–3.01 Å.
Volume 9.06 Å³/atom. Energy +2.4 meV/atom.
By those neighbours, the Mg polyhedra share edges with one another and form sheets; the Ti polyhedra share corners and edges with one another and form sheets. All the bonds between cations and anions together form sheets.

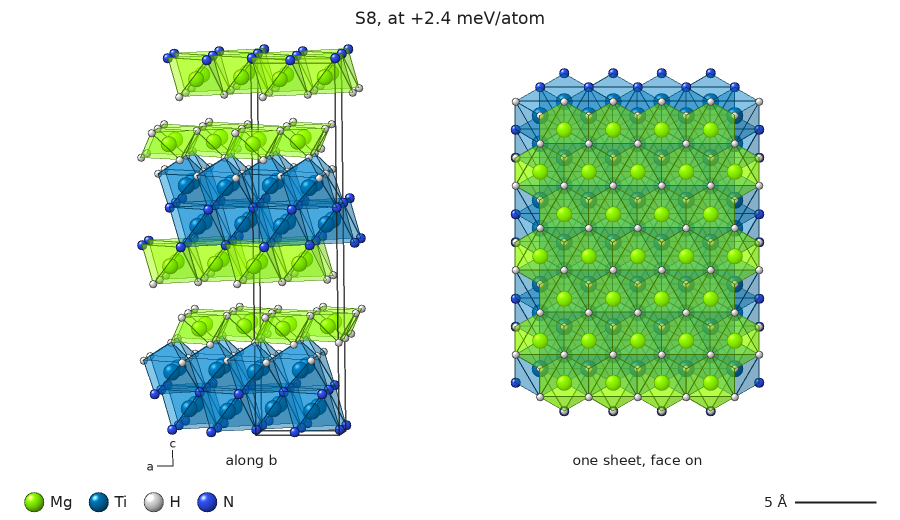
S8, at +2.4 meV/atom, seen along b (left) and as one sheet, face on (right), with its conventional cell outlined. Polyhedra are drawn round Mg and Ti.

S9, with 30 atoms in the cell that was calculated:
Cm; a 5.223, b 3.015, c 34.203, α 90.0, β 92.9, γ 90.0
Mg 2a 0.488 0.500 0.015
Mg 2a 0.188 0.500 0.125
Mg 2a 0.595 0.500 0.348
Mg 2a 0.301 0.500 0.460
Mg 2a 0.375 0.500 0.683
Mg 2a 0.081 0.500 0.792
Ti 2a 0.238 0.500 0.276
Ti 2a 0.881 0.500 0.205
Ti 2a 0.018 0.500 0.611
Ti 2a 0.661 0.500 0.540
Ti 2a 0.130 0.500 0.943
Ti 2a 0.774 0.500 0.873
H 2a 0.208 0.500 0.185
H 2a 0.863 0.500 0.151
H 2a 0.514 0.500 0.102
H 2a 0.163 0.500 0.044
H 2a 0.987 0.500 0.519
H 2a 0.643 0.500 0.486
H 2a 0.960 0.500 0.437
H 2a 0.272 0.500 0.377
H 2a 0.101 0.500 0.853
H 2a 0.756 0.500 0.818
H 2a 0.407 0.500 0.769
H 2a 0.052 0.500 0.711
N 2a 0.560 0.500 0.241
N 2a 0.916 0.500 0.310
N 2a 0.340 0.500 0.576
N 2a 0.696 0.500 0.645
N 2a 0.452 0.500 0.909
N 2a 0.808 0.500 0.977
Mg has 6 or 7 H/N at 1.91–2.17 Å; Ti has 6 or 7 H/N at 1.85–2.13 Å; Ti–Ti contacts of 2.96–3.02 Å.
Volume 8.97 Å³/atom. Energy +2.4 meV/atom.
By those neighbours, the Mg polyhedra share edges with one another and form sheets; the Ti polyhedra share corners and edges with one another and form sheets. All the bonds between cations and anions together form sheets.

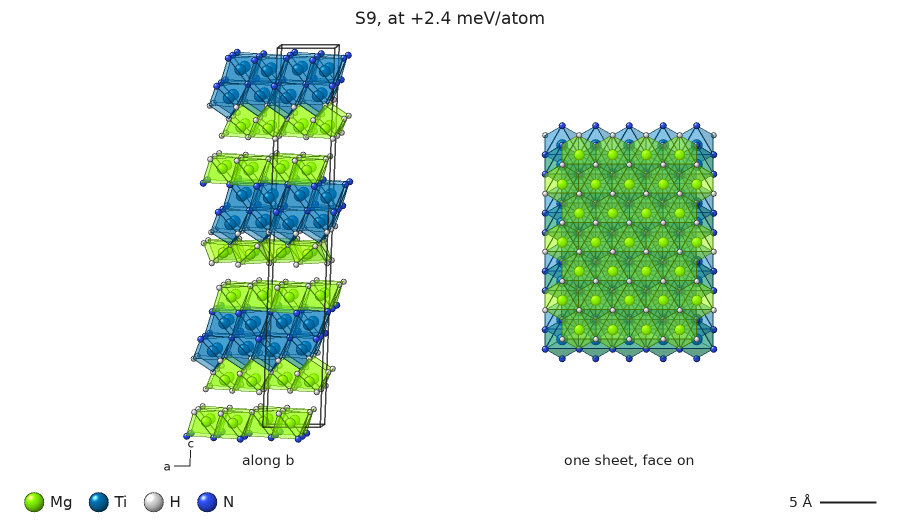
S9, at +2.4 meV/atom, seen along b (left) and as one sheet, face on (right), with its conventional cell outlined. Polyhedra are drawn round Mg and Ti.

S10, with 40 atoms in the cell that was calculated:
Pm; a 5.202, b 6.009, c 11.906, α 90.0, β 98.3, γ 90.0
Mg 2c 0.570 0.757 0.691
Mg 1b 0.289 0.500 0.328
Mg 1b 0.078 0.500 0.692
Mg 2c 0.779 0.254 0.325
Mg 1a 0.279 0.000 0.323
Mg 1a 0.020 0.000 0.546
Ti 2c 0.314 0.749 0.917
Ti 2c 0.047 0.750 0.120
Ti 1b 0.816 0.500 0.918
Ti 1b 0.547 0.500 0.120
Ti 1a 0.811 0.000 0.917
Ti 1a 0.548 0.000 0.120
H 2c 0.259 0.756 0.761
H 1b 0.463 0.500 0.856
H 1b 0.382 0.500 0.615
H 2c 0.134 0.776 0.423
H 1b 0.762 0.500 0.759
H 2c 0.960 0.249 0.855
H 2c 0.874 0.257 0.607
H 1b 0.641 0.500 0.413
H 1a 0.457 0.000 0.855
H 1a 0.386 0.000 0.604
H 1a 0.767 0.000 0.760
H 1a 0.685 0.000 0.423
N 1b 0.182 0.500 0.021
N 1b 0.919 0.500 0.223
N 2c 0.681 0.250 0.021
N 2c 0.413 0.249 0.222
N 1a 0.181 0.000 0.020
N 1a 0.912 0.000 0.220
Mg has 4 to 6 H/N at 1.90–2.15 Å (uncounted ones from 2.22); Ti has 6 or 7 H/N at 1.84–2.14 Å; Ti–Ti contacts of 2.94–3.02 Å.
Volume 9.21 Å³/atom. Energy +2.4 meV/atom.
By those neighbours, the Mg polyhedra share corners and edges with one another and form sheets; the Ti polyhedra share corners and edges with one another and form sheets. All the bonds between cations and anions together form a three-dimensional network.

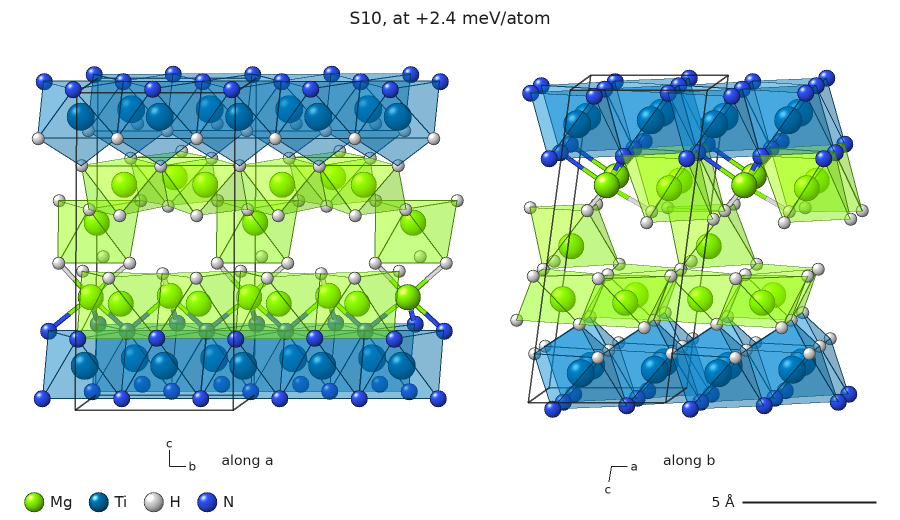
S10, at +2.4 meV/atom, seen along a (left) and along b (right), with its conventional cell outlined. Polyhedra are drawn round Mg and Ti where four to nine neighbours enclose it.

S11, with 30 atoms in the cell that was calculated:
Cm; a 5.201, b 9.008, c 11.885, α 90.0, β 98.4, γ 90.0
Mg 4b 0.566 0.167 0.502
Mg 4b 0.355 0.834 0.872
Mg 2a 0.114 0.000 0.647
Mg 2a 0.857 0.000 0.872
Ti 4b 0.591 0.333 0.077
Ti 4b 0.824 0.168 0.279
Ti 2a 0.327 0.000 0.279
Ti 2a 0.589 0.000 0.077
H 4b 0.177 0.835 0.341
H 2a 0.453 0.000 0.773
H 4b 0.380 0.663 0.437
H 2a 0.749 0.000 0.591
H 4b 0.507 0.649 0.773
H 2a 0.371 0.000 0.437
H 4b 0.268 0.827 0.591
H 2a 0.682 0.000 0.341
N 4b 0.722 0.167 0.972
N 4b 0.457 0.167 0.175
N 2a 0.224 0.000 0.976
N 2a 0.957 0.000 0.176
Mg has 5 or 6 H/N at 1.91–2.14 Å; Ti has 6 or 7 H/N at 1.85–2.13 Å; Ti–Ti contacts of 2.93–3.02 Å.
Volume 9.18 Å³/atom. Energy +2.6 meV/atom.
By those neighbours, the Mg polyhedra share corners and edges with one another and form sheets; the Ti polyhedra share corners and edges with one another and form sheets. All the bonds between cations and anions together form a three-dimensional network.

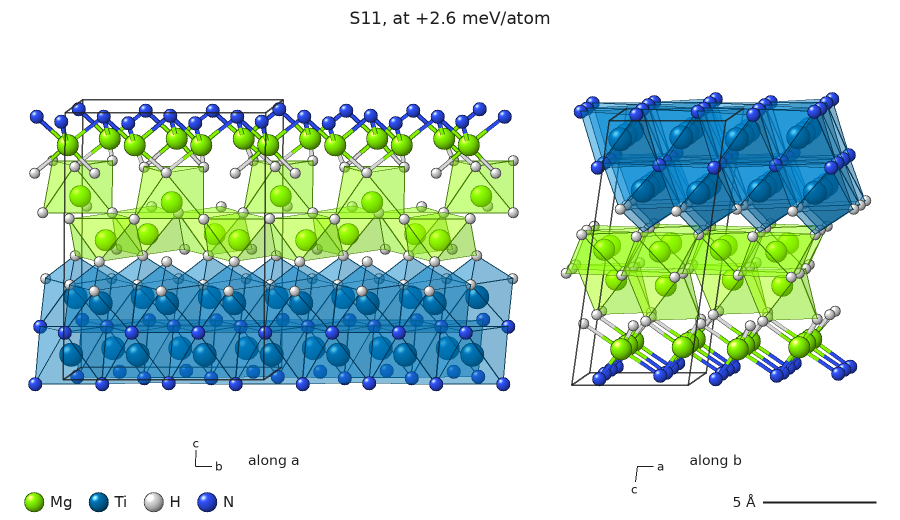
S11, at +2.6 meV/atom, seen along a (left) and along b (right), with its conventional cell outlined. Polyhedra are drawn round Mg and Ti where four to nine neighbours enclose it.

S12, with 60 atoms in the cell that was calculated:
P1; a 5.208, b 5.209, c 23.332, α 83.6, β 83.6, γ 60.0
Mg 0.166 0.166 0.503
Mg 0.769 0.102 0.691
Mg 0.663 0.997 0.009
Mg 0.934 0.945 0.181
Mg 0.808 0.808 0.576
Mg 0.437 0.770 0.690
Mg 0.320 0.654 0.038
Mg 0.611 0.606 0.181
Mg 0.499 0.499 0.503
Mg 0.101 0.437 0.691
Mg 0.996 0.330 0.009
Mg 0.273 0.268 0.181
Ti 0.402 0.065 0.795
Ti 0.205 0.870 0.391
Ti 0.570 0.904 0.287
Ti 0.035 0.032 0.897
Ti 0.068 0.735 0.795
Ti 0.870 0.534 0.391
Ti 0.238 0.571 0.286
Ti 0.698 0.701 0.897
Ti 0.733 0.404 0.795
Ti 0.534 0.205 0.391
Ti 0.904 0.238 0.287
Ti 0.367 0.369 0.897
H 0.529 0.859 0.422
H 0.488 0.084 0.641
H 0.169 0.843 0.471
H 0.817 0.164 0.549
H 0.356 0.030 0.929
H 0.620 0.954 0.138
H 0.035 0.979 0.978
H 0.316 0.006 0.050
H 0.190 0.529 0.422
H 0.084 0.786 0.641
H 0.843 0.518 0.471
H 0.471 0.817 0.549
H 0.016 0.690 0.929
H 0.289 0.623 0.132
H 0.645 0.674 0.978
H 0.960 0.650 0.050
H 0.859 0.190 0.422
H 0.786 0.488 0.641
H 0.518 0.169 0.471
H 0.164 0.470 0.549
H 0.697 0.349 0.929
H 0.953 0.287 0.138
H 0.340 0.368 0.978
H 0.673 0.293 0.050
N 0.086 0.086 0.741
N 0.887 0.888 0.338
N 0.255 0.919 0.236
N 0.718 0.051 0.845
N 0.751 0.752 0.744
N 0.554 0.554 0.338
N 0.923 0.588 0.236
N 0.384 0.718 0.845
N 0.419 0.419 0.741
N 0.221 0.221 0.338
N 0.586 0.257 0.236
N 0.051 0.385 0.845
Mg has 5 to 7 H/N at 1.88–2.19 Å (uncounted ones from 2.09); Ti has 6 or 7 H/N at 1.85–2.14 Å; Ti–Ti contacts of 2.93–3.03 Å.
Volume 9.06 Å³/atom. Energy +2.7 meV/atom.
By those neighbours, the Mg polyhedra share corners and edges with one another and form sheets; the Ti polyhedra share corners and edges with one another and form sheets. All the bonds between cations and anions together form sheets.

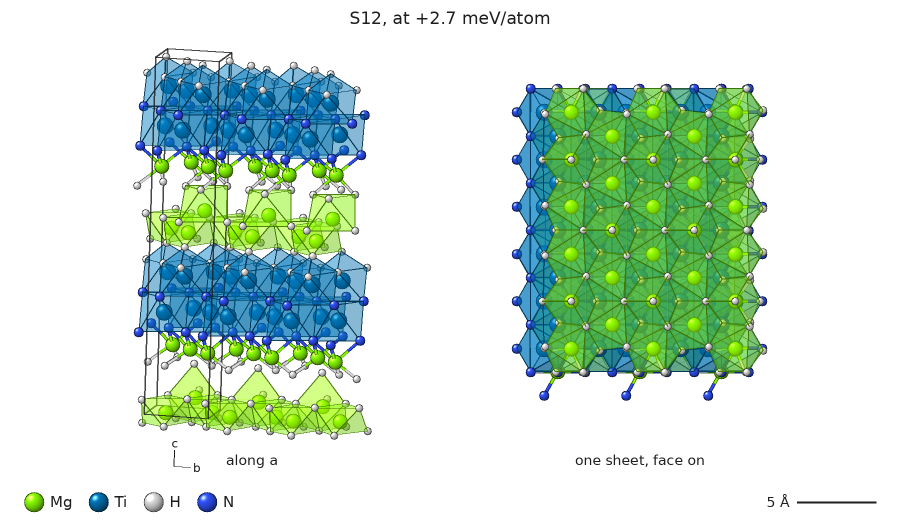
S12, at +2.7 meV/atom, seen along a (left) and as one sheet, face on (right), with its conventional cell outlined. Polyhedra are drawn round Mg and Ti where four to nine neighbours enclose it.

S13, with 20 atoms in the cell that was calculated:
Cm; a 5.221, b 3.014, c 23.008, α 90.0, β 94.3, γ 90.0
Mg 2a 0.590 0.000 0.254
Mg 2a 0.870 0.000 0.093
Mg 2a 0.926 0.500 0.761
Mg 2a 0.699 0.000 0.585
Ti 2a 0.501 0.000 0.985
Ti 2a 0.796 0.500 0.373
Ti 2a 0.997 0.000 0.478
Ti 2a 0.633 0.500 0.881
H 2a 0.952 0.000 0.341
H 2a 0.551 0.000 0.136
H 2a 0.769 0.500 0.292
H 2a 0.912 0.000 0.220
H 2a 0.956 0.500 0.851
H 2a 0.547 0.500 0.627
H 2a 0.606 0.500 0.799
H 2a 0.748 0.000 0.725
N 2a 0.685 0.500 0.036
N 2a 0.647 0.000 0.426
N 2a 0.847 0.500 0.528
N 2a 0.817 0.000 0.934
Mg has 6 or 7 H/N at 1.91–2.18 Å; Ti has 6 or 7 H/N at 1.85–2.13 Å; Ti–Ti contacts of 2.96–3.01 Å.
Volume 9.02 Å³/atom. Energy +2.7 meV/atom.
By those neighbours, the Mg polyhedra share edges with one another and form sheets; the Ti polyhedra share corners and edges with one another and form sheets. All the bonds between cations and anions together form sheets.

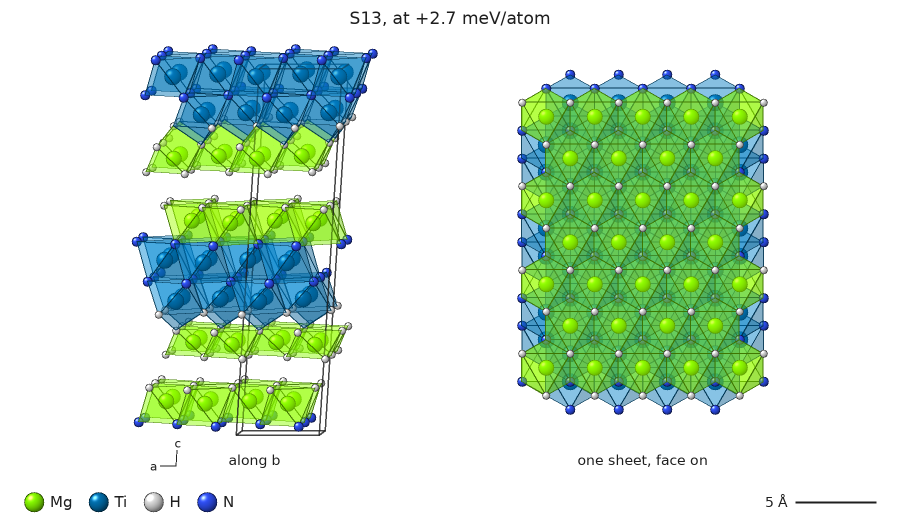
S13, at +2.7 meV/atom, seen along b (left) and as one sheet, face on (right), with its conventional cell outlined. Polyhedra are drawn round Mg and Ti.

S14, with 10 atoms in the cell that was calculated:
P3m1; a 3.016, b 3.016, c 11.348, α 90.0, β 90.0, γ 120.0
Mg 1b 0.333 0.667 0.124
Mg 1a 0.000 0.000 0.452
Ti 1c 0.667 0.333 0.881
Ti 1b 0.333 0.667 0.669
H 1c 0.667 0.333 0.046
H 1b 0.333 0.667 0.942
H 1a 0.000 0.000 0.193
H 1b 0.333 0.667 0.366
N 1a 0.000 0.000 0.773
N 1c 0.667 0.333 0.567
Mg has 6 or 7 H/N at 1.91–2.17 Å; Ti has 6 or 7 H/N at 1.87–2.13 Å; Ti–Ti contacts of 2.96–3.02 Å.
Volume 8.94 Å³/atom. Energy +2.8 meV/atom.
By those neighbours, the Mg polyhedra share edges with one another and form sheets; the Ti polyhedra share corners and edges with one another and form sheets. All the bonds between cations and anions together form sheets.

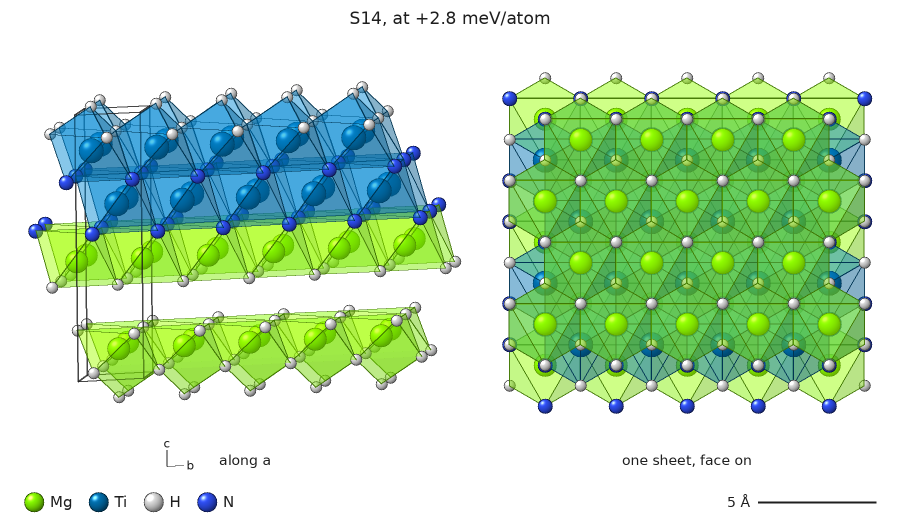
S14, at +2.8 meV/atom, seen along a (left) and as one sheet, face on (right), with its conventional cell outlined. Polyhedra are drawn round Mg and Ti.

S15, with 60 atoms in the cell that was calculated:
R3; a 5.212, b 5.212, c 69.425, α 90.0, β 90.0, γ 120.0
Mg 3a 0.667 0.333 0.168
Mg 9b 0.332 0.332 0.230
Mg 9b 0.667 0.000 0.005
Mg 3a 0.000 0.000 0.060
Mg 3a 0.000 0.000 0.192
Mg 3a 0.333 0.667 0.060
Mg 3a 0.333 0.667 0.168
Mg 3a 0.667 0.333 0.060
Ti 9b 0.000 0.332 0.265
Ti 9b 0.335 0.000 0.131
Ti 9b 0.666 0.000 0.096
Ti 3a 0.667 0.333 0.299
Ti 3a 0.000 0.000 0.299
Ti 3a 0.333 0.667 0.299
H 9b 0.669 0.000 0.141
H 9b 0.000 0.298 0.214
H 9b 0.325 0.000 0.157
H 9b 0.347 0.347 0.183
H 9b 0.000 0.333 0.310
H 9b 0.667 0.000 0.046
H 3a 0.667 0.333 0.326
H 9b 0.333 0.000 0.017
H 3a 0.000 0.000 0.326
H 3a 0.333 0.667 0.326
N 3a 0.667 0.333 0.247
N 3a 0.000 0.000 0.113
N 9b 0.334 0.000 0.079
N 9b 0.333 0.333 0.282
N 3a 0.000 0.000 0.248
N 3a 0.333 0.667 0.113
N 3a 0.333 0.667 0.247
N 3a 0.667 0.333 0.113
Mg has 5 or 6 H/N at 1.90–2.17 Å (uncounted ones from 2.24); Ti has 6 or 7 H/N at 1.85–2.13 Å; Ti–Ti contacts of 2.94–3.03 Å.
Volume 9.07 Å³/atom. Energy +2.9 meV/atom.
By those neighbours, the Mg polyhedra share corners and edges with one another and form sheets; the Ti polyhedra share corners and edges with one another and form sheets. All the bonds between cations and anions together form sheets.

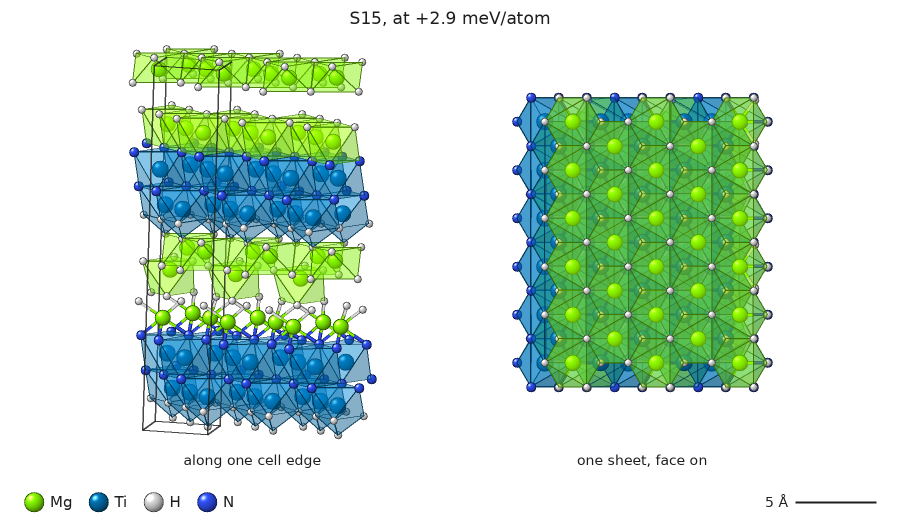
S15, at +2.9 meV/atom, seen along one cell edge (left) and as one sheet, face on (right), with its smallest cell outlined. Polyhedra are drawn round Mg and Ti where four to nine neighbours enclose it.

S16, with 20 atoms in the cell that was calculated:
Cm; a 5.220, b 3.014, c 23.036, α 90.0, β 94.3, γ 90.0
Mg 2a 0.985 0.000 0.182
Mg 2a 0.374 0.000 0.345
Mg 2a 0.484 0.000 0.675
Mg 2a 0.208 0.000 0.850
Ti 2a 0.076 0.000 0.452
Ti 2a 0.612 0.000 0.062
Ti 2a 0.910 0.000 0.957
Ti 2a 0.778 0.000 0.557
H 2a 0.955 0.000 0.092
H 2a 0.027 0.000 0.302
H 2a 0.639 0.000 0.143
H 2a 0.330 0.000 0.216
H 2a 0.121 0.000 0.589
H 2a 0.861 0.000 0.807
H 2a 0.805 0.000 0.638
H 2a 0.162 0.000 0.711
N 2a 0.726 0.000 0.402
N 2a 0.261 0.000 0.009
N 2a 0.560 0.000 0.907
N 2a 0.427 0.000 0.504
Mg has 6 or 7 H/N at 1.91–2.18 Å; Ti has 6 or 7 H/N at 1.86–2.13 Å; Ti–Ti contacts of 2.97–3.01 Å.
Volume 9.03 Å³/atom. Energy +3.0 meV/atom.
By those neighbours, the Mg polyhedra share edges with one another and form sheets; the Ti polyhedra share corners and edges with one another and form sheets. All the bonds between cations and anions together form sheets.

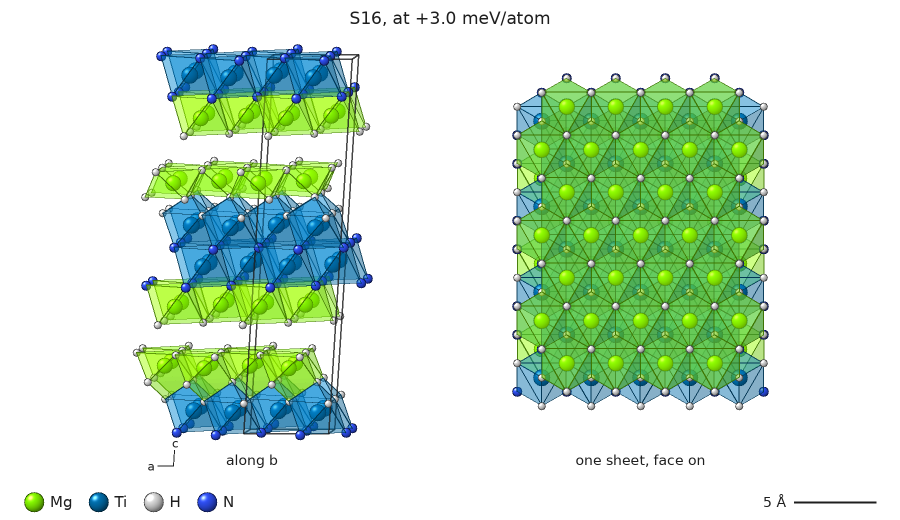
S16, at +3.0 meV/atom, seen along b (left) and as one sheet, face on (right), with its conventional cell outlined. Polyhedra are drawn round Mg and Ti.

S17, with 10 atoms in the cell that was calculated:
R3m; a 3.011, b 3.011, c 34.848, α 90.0, β 90.0, γ 120.0
Mg 3a 0.000 0.000 0.661
Mg 3a 0.333 0.667 0.545
Ti 3a 0.667 0.333 0.468
Ti 3a 0.000 0.000 0.399
H 3a 0.000 0.000 0.488
H 3a 0.000 0.000 0.569
H 3a 0.667 0.333 0.633
H 3a 0.667 0.333 0.521
N 3a 0.333 0.667 0.432
N 3a 0.667 0.333 0.365
Mg has 6 H/N at 1.93–2.18 Å; Ti has 6 or 7 H/N at 1.86–2.13 Å; Ti–Ti contacts of 2.97–3.01 Å.
Volume 9.12 Å³/atom. Energy +3.1 meV/atom.
By those neighbours, the Mg polyhedra share edges with one another and form sheets; the Ti polyhedra share corners and edges with one another and form sheets. All the bonds between cations and anions together form sheets.

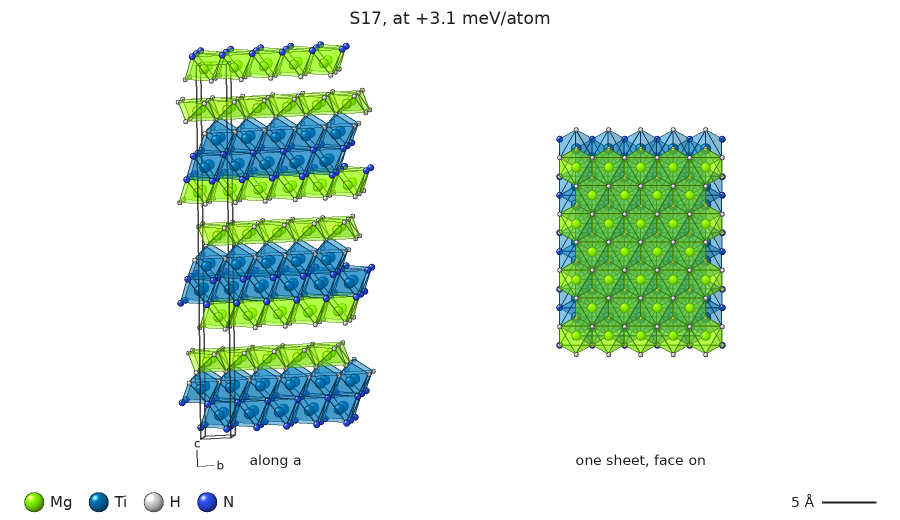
S17, at +3.1 meV/atom, seen along a (left) and as one sheet, face on (right), with its conventional cell outlined. Polyhedra are drawn round Mg and Ti.

S18, with 60 atoms in the cell that was calculated:
Cm; a 5.214, b 9.032, c 23.127, α 90.0, β 94.3, γ 90.0
Mg 4b 0.820 0.167 0.182
Mg 4b 0.207 0.167 0.343
Mg 4b 0.315 0.167 0.667
Mg 4b 0.543 0.666 0.855
Mg 2a 0.320 0.000 0.182
Mg 2a 0.707 0.000 0.343
Mg 2a 0.839 0.000 0.740
Mg 2a 0.545 0.000 0.855
Ti 4b 0.409 0.667 0.450
Ti 4b 0.446 0.167 0.062
Ti 4b 0.746 0.166 0.959
Ti 4b 0.609 0.168 0.555
Ti 2a 0.409 0.000 0.450
Ti 2a 0.946 0.000 0.062
Ti 2a 0.244 0.000 0.959
Ti 2a 0.112 0.000 0.555
H 4b 0.790 0.167 0.093
H 4b 0.359 0.667 0.300
H 4b 0.473 0.167 0.143
H 4b 0.664 0.667 0.216
H 4b 0.453 0.666 0.586
H 4b 0.712 0.149 0.805
H 2a 0.129 0.000 0.635
H 4b 0.503 0.673 0.713
H 2a 0.290 0.000 0.093
H 2a 0.359 0.000 0.300
H 2a 0.973 0.000 0.143
H 2a 0.664 0.000 0.216
H 2a 0.457 0.000 0.586
H 2a 0.159 0.000 0.805
H 4b 0.641 0.163 0.635
H 2a 0.483 0.000 0.713
N 4b 0.559 0.167 0.399
N 4b 0.596 0.667 0.010
N 4b 0.394 0.166 0.906
N 4b 0.259 0.167 0.501
N 2a 0.059 0.000 0.399
N 2a 0.595 0.000 0.010
N 2a 0.895 0.000 0.908
N 2a 0.759 0.000 0.502
Mg has 5 to 7 H/N at 1.90–2.17 Å (uncounted ones from 2.24); Ti has 6 or 7 H/N at 1.85–2.13 Å; Ti–Ti contacts of 2.93–3.03 Å.
Volume 9.05 Å³/atom. Energy +3.3 meV/atom.

S19, with 30 atoms in the cell that was calculated:
P1; a 3.013, b 3.013, c 34.652, α 89.4, β 89.4, γ 60.0
Mg 0.188 0.179 0.982
Mg 0.864 0.857 0.875
Mg 0.217 0.207 0.655
Mg 0.897 0.883 0.543
Mg 0.917 0.900 0.324
Mg 0.835 0.827 0.202
Ti 0.877 0.868 0.726
Ti 0.537 0.530 0.795
Ti 0.578 0.561 0.395
Ti 0.238 0.223 0.464
Ti 0.848 0.840 0.054
Ti 0.509 0.501 0.123
H 0.869 0.861 0.815
H 0.533 0.525 0.849
H 0.195 0.188 0.897
H 0.857 0.848 0.954
H 0.569 0.554 0.485
H 0.232 0.218 0.518
H 0.561 0.548 0.566
H 0.886 0.876 0.626
H 0.840 0.832 0.143
H 0.504 0.496 0.177
H 0.167 0.159 0.226
H 0.586 0.569 0.296
N 0.207 0.199 0.760
N 0.547 0.538 0.692
N 0.908 0.892 0.429
N 0.247 0.231 0.362
N 0.178 0.170 0.088
N 0.518 0.509 0.020
Mg has 6 or 7 H/N at 1.91–2.18 Å; Ti has 6 or 7 H/N at 1.85–2.13 Å; Ti–Ti contacts of 2.96–3.01 Å.
Volume 9.08 Å³/atom. Energy +3.7 meV/atom.

S20, with 20 atoms in the cell that was calculated:
P3m1; a 3.012, b 3.012, c 23.260, α 90.0, β 90.0, γ 120.0
Mg 1c 0.667 0.333 0.173
Mg 1c 0.667 0.333 0.353
Mg 1c 0.667 0.333 0.680
Mg 1b 0.333 0.667 0.846
Ti 1a 0.000 0.000 0.459
Ti 1a 0.000 0.000 0.055
Ti 1c 0.667 0.333 0.952
Ti 1b 0.333 0.667 0.563
H 1c 0.667 0.333 0.085
H 1a 0.000 0.000 0.311
H 1a 0.000 0.000 0.136
H 1b 0.333 0.667 0.209
H 1a 0.000 0.000 0.594
H 1c 0.667 0.333 0.803
H 1b 0.333 0.667 0.643
H 1a 0.000 0.000 0.714
N 1b 0.333 0.667 0.410
N 1b 0.333 0.667 0.002
N 1a 0.000 0.000 0.902
N 1c 0.667 0.333 0.510
Mg has 6 or 7 H/N at 1.91–2.18 Å; Ti has 6 or 7 H/N at 1.85–2.13 Å; Ti–Ti contacts of 2.96–3.01 Å.
Volume 9.14 Å³/atom. Energy +4.0 meV/atom.

S21, with 10 atoms in the cell that was calculated:
Cm; a 5.211, b 3.013, c 12.000, α 90.0, β 101.9, γ 90.0
Mg 2a 0.488 0.500 0.070
Mg 2a 0.180 0.500 0.424
Ti 2a 0.457 0.000 0.654
Ti 2a 0.221 0.000 0.859
H 2a 0.381 0.000 0.496
H 2a 0.481 0.500 0.353
H 2a 0.861 0.500 0.152
H 2a 0.094 0.000 0.592
N 2a 0.340 0.500 0.758
N 2a 0.601 0.000 0.958
Mg has 6 H/N at 1.93–2.18 Å; Ti has 6 or 7 H/N at 1.86–2.13 Å; Ti–Ti contacts of 2.97–3.01 Å.
Volume 9.22 Å³/atom. Energy +4.1 meV/atom.

S22, with 20 atoms in the cell that was calculated:
P63mc; a 3.014, b 3.014, c 23.018, α 90.0, β 90.0, γ 120.0
Mg 2a 0.000 0.000 0.731
Mg 2b 0.667 0.333 0.900
Ti 2a 0.000 0.000 0.007
Ti 2b 0.667 0.333 0.611
H 2a 0.000 0.000 0.641
H 2a 0.000 0.000 0.857
H 2b 0.667 0.333 0.693
H 2b 0.333 0.667 0.766
N 2b 0.333 0.667 0.956
N 2b 0.333 0.667 0.558
Mg has 6 or 7 H/N at 1.92–2.18 Å; Ti has 6 or 7 H/N at 1.87–2.13 Å; Ti–Ti contacts of 2.97–3.01 Å.
Volume 9.05 Å³/atom. Energy +4.1 meV/atom.

S23, with 20 atoms in the cell that was calculated:
P1; a 3.012, b 3.012, c 23.281, α 88.8, β 88.8, γ 60.0
Mg 0.805 0.083 0.173
Mg 0.900 0.165 0.355
Mg 0.864 0.132 0.682
Mg 0.175 0.449 0.846
Ti 0.555 0.821 0.461
Ti 0.485 0.762 0.055
Ti 0.830 0.106 0.952
Ti 0.210 0.477 0.564
H 0.815 0.092 0.085
H 0.570 0.836 0.313
H 0.476 0.754 0.136
H 0.135 0.413 0.209
H 0.540 0.807 0.596
H 0.847 0.120 0.804
H 0.201 0.469 0.644
H 0.527 0.795 0.715
N 0.227 0.492 0.411
N 0.158 0.434 0.003
N 0.502 0.777 0.902
N 0.883 0.149 0.512
Mg has 6 or 7 H/N at 1.91–2.18 Å; Ti has 6 or 7 H/N at 1.85–2.13 Å; Ti–Ti contacts of 2.96–3.01 Å.
Volume 9.14 Å³/atom. Energy +4.2 meV/atom.

S24, with 20 atoms in the cell that was calculated:
Cm; a 5.217, b 3.012, c 23.359, α 90.0, β 94.2, γ 90.0
Mg 2a 0.113 0.000 0.731
Mg 2a 0.499 0.000 0.899
Mg 2a 0.106 0.500 0.224
Mg 2a 0.173 0.500 0.403
Ti 2a 0.200 0.000 0.005
Ti 2a 0.408 0.000 0.613
Ti 2a 0.042 0.000 0.509
Ti 2a 0.401 0.500 0.108
H 2a 0.085 0.000 0.642
H 2a 0.152 0.000 0.857
H 2a 0.434 0.000 0.693
H 2a 0.291 0.500 0.766
H 2a 0.244 0.000 0.139
H 2a 0.493 0.500 0.361
H 2a 0.427 0.500 0.187
H 2a 0.284 0.000 0.260
N 2a 0.351 0.500 0.955
N 2a 0.225 0.500 0.560
N 2a 0.359 0.000 0.460
N 2a 0.050 0.500 0.055
Mg has 6 or 7 H/N at 1.92–2.18 Å; Ti has 6 or 7 H/N at 1.86–2.13 Å; Ti–Ti contacts of 2.97–3.01 Å.
Volume 9.15 Å³/atom. Energy +4.3 meV/atom.

S25, with 20 atoms in the cell that was calculated:
P63mc; a 3.010, b 3.010, c 23.551, α 90.0, β 90.0, γ 120.0
Mg 2a 0.000 0.000 0.730
Mg 2a 0.000 0.000 0.908
Ti 2b 0.667 0.333 0.013
Ti 2b 0.667 0.333 0.615
H 2b 0.333 0.667 0.646
H 2b 0.667 0.333 0.867
H 2b 0.667 0.333 0.694
H 2b 0.333 0.667 0.766
N 2b 0.333 0.667 0.964
N 2a 0.000 0.000 0.563
Mg has 6 H/N at 1.93–2.18 Å; Ti has 6 or 7 H/N at 1.86–2.13 Å; Ti–Ti contacts of 2.97–3.01 Å.
Volume 9.24 Å³/atom. Energy +4.4 meV/atom.

S26, with 40 atoms in the cell that was calculated:
Cm; a 5.219, b 3.013, c 46.222, α 90.0, β 92.1, γ 90.0
Mg 2a 0.128 0.000 0.863
Mg 2a 0.499 0.000 0.951
Mg 2a 0.048 0.000 0.614
Mg 2a 0.407 0.000 0.699
Mg 2a 0.968 0.000 0.365
Mg 2a 0.661 0.000 0.449
Mg 2a 0.887 0.000 0.116
Mg 2a 0.247 0.000 0.200
Ti 2a 0.011 0.000 0.503
Ti 2a 0.775 0.000 0.804
Ti 2a 0.092 0.000 0.752
Ti 2a 0.362 0.000 0.555
Ti 2a 0.850 0.000 0.004
Ti 2a 0.615 0.000 0.306
Ti 2a 0.931 0.000 0.254
Ti 2a 0.200 0.000 0.057
H 2a 0.114 0.000 0.819
H 2a 0.825 0.000 0.930
H 2a 0.789 0.000 0.845
H 2a 0.468 0.000 0.881
H 2a 0.033 0.000 0.570
H 2a 0.067 0.000 0.677
H 2a 0.375 0.000 0.595
H 2a 0.721 0.000 0.632
H 2a 0.953 0.000 0.321
H 2a 0.987 0.000 0.428
H 2a 0.628 0.000 0.346
H 2a 0.307 0.000 0.383
H 2a 0.872 0.000 0.072
H 2a 0.907 0.000 0.179
H 2a 0.214 0.000 0.097
H 2a 0.559 0.000 0.134
N 2a 0.175 0.000 0.979
N 2a 0.433 0.000 0.778
N 2a 0.750 0.000 0.727
N 2a 0.686 0.000 0.528
N 2a 0.336 0.000 0.478
N 2a 0.273 0.000 0.279
N 2a 0.590 0.000 0.229
N 2a 0.525 0.000 0.030
Mg has 6 or 7 H/N at 1.92–2.18 Å; Ti has 6 or 7 H/N at 1.87–2.13 Å; Ti–Ti contacts of 2.96–3.01 Å.
Volume 9.08 Å³/atom. Energy +4.4 meV/atom.

S27, with 60 atoms in the cell that was calculated:
Cm; a 5.218, b 3.014, c 69.532, α 90.0, β 92.1, γ 90.0
Mg 2a 0.159 0.000 0.909
Mg 2a 0.527 0.000 0.966
Mg 2a 0.077 0.000 0.743
Mg 2a 0.438 0.000 0.799
Mg 2a 0.494 0.500 0.577
Mg 2a 0.189 0.500 0.633
Mg 2a 0.409 0.500 0.412
Mg 2a 0.272 0.000 0.467
Mg 2a 0.497 0.500 0.242
Mg 2a 0.022 0.500 0.302
Mg 2a 0.415 0.500 0.076
Mg 2a 0.777 0.500 0.132
Ti 2a 0.040 0.000 0.669
Ti 2a 0.806 0.000 0.869
Ti 2a 0.122 0.000 0.835
Ti 2a 0.391 0.000 0.703
Ti 2a 0.372 0.500 0.337
Ti 2a 0.140 0.500 0.538
Ti 2a 0.457 0.500 0.503
Ti 2a 0.223 0.000 0.372
Ti 2a 0.378 0.500 0.002
Ti 2a 0.144 0.500 0.202
Ti 2a 0.461 0.500 0.168
Ti 2a 0.729 0.500 0.037
H 2a 0.144 0.000 0.879
H 2a 0.853 0.000 0.953
H 2a 0.819 0.000 0.896
H 2a 0.498 0.000 0.921
H 2a 0.062 0.000 0.713
H 2a 0.097 0.000 0.785
H 2a 0.404 0.000 0.730
H 2a 0.749 0.000 0.754
H 2a 0.479 0.500 0.548
H 2a 0.015 0.000 0.619
H 2a 0.154 0.500 0.565
H 2a 0.333 0.000 0.589
H 2a 0.394 0.500 0.382
H 2a 0.432 0.500 0.453
H 2a 0.236 0.000 0.399
H 2a 0.082 0.500 0.423
H 2a 0.483 0.500 0.212
H 2a 0.349 0.500 0.288
H 2a 0.157 0.500 0.230
H 2a 0.836 0.500 0.254
H 2a 0.400 0.500 0.047
H 2a 0.436 0.500 0.118
H 2a 0.742 0.500 0.064
H 2a 0.088 0.500 0.088
N 2a 0.203 0.000 0.985
N 2a 0.464 0.000 0.852
N 2a 0.780 0.000 0.818
N 2a 0.215 0.500 0.686
N 2a 0.365 0.000 0.652
N 2a 0.298 0.000 0.520
N 2a 0.115 0.500 0.486
N 2a 0.047 0.500 0.354
N 2a 0.198 0.000 0.321
N 2a 0.802 0.500 0.185
N 2a 0.119 0.500 0.151
N 2a 0.053 0.500 0.019
Mg has 6 or 7 H/N at 1.92–2.18 Å; Ti has 6 or 7 H/N at 1.87–2.13 Å; Ti–Ti contacts of 2.96–3.01 Å.
Volume 9.11 Å³/atom. Energy +4.7 meV/atom.

S28, with 20 atoms in the cell that was calculated:
Cm; a 5.218, b 3.013, c 23.235, α 90.0, β 94.3, γ 90.0
Mg 2a 0.098 0.000 0.290
Mg 2a 0.492 0.000 0.464
Mg 2a 0.935 0.000 0.794
Mg 2a 0.323 0.000 0.962
Ti 2a 0.860 0.000 0.571
Ti 2a 0.726 0.000 0.172
Ti 2a 0.025 0.000 0.068
Ti 2a 0.228 0.000 0.675
H 2a 0.069 0.000 0.202
H 2a 0.811 0.000 0.423
H 2a 0.753 0.000 0.253
H 2a 0.444 0.000 0.326
H 2a 0.905 0.000 0.705
H 2a 0.975 0.000 0.919
H 2a 0.255 0.000 0.756
H 2a 0.613 0.000 0.829
N 2a 0.177 0.000 0.521
N 2a 0.375 0.000 0.119
N 2a 0.675 0.000 0.018
N 2a 0.544 0.000 0.622
Mg has 6 or 7 H/N at 1.92–2.18 Å; Ti has 6 or 7 H/N at 1.87–2.13 Å; Ti–Ti contacts of 2.96–3.01 Å.
Volume 9.11 Å³/atom. Energy +4.7 meV/atom.

S29, with 20 atoms in the cell that was calculated:
Cm; a 5.219, b 3.013, c 23.239, α 90.0, β 94.4, γ 90.0
Mg 2a 0.471 0.500 0.679
Mg 2a 0.583 0.000 0.518
Mg 2a 0.305 0.500 0.188
Mg 2a 0.249 0.500 0.007
Ti 2a 0.674 0.000 0.785
Ti 2a 0.876 0.500 0.889
Ti 2a 0.508 0.000 0.295
Ti 2a 0.210 0.000 0.399
H 2a 0.719 0.000 0.919
H 2a 0.904 0.500 0.970
H 2a 0.428 0.500 0.552
H 2a 0.624 0.000 0.637
H 2a 0.553 0.000 0.429
H 2a 0.737 0.500 0.480
H 2a 0.095 0.000 0.044
H 2a 0.458 0.000 0.147
N 2a 0.525 0.500 0.836
N 2a 0.824 0.500 0.735
N 2a 0.359 0.500 0.346
N 2a 0.158 0.000 0.245
Mg has 6 or 7 H/N at 1.91–2.18 Å; Ti has 6 or 7 H/N at 1.87–2.13 Å; Ti–Ti contacts of 2.96–3.01 Å.
Volume 9.11 Å³/atom. Energy +4.7 meV/atom.

S30, with 20 atoms in the cell that was calculated:
P1; a 3.011, b 3.012, c 23.811, α 93.1, β 90.3, γ 120.0
Mg 0.728 0.148 0.164
Mg 0.784 0.322 0.362
Mg 0.896 0.517 0.682
Mg 0.618 0.955 0.846
Ti 0.154 0.052 0.466
Ti 0.356 0.413 0.051
Ti 0.987 0.685 0.949
Ti 0.523 0.780 0.567
H 0.033 0.765 0.081
H 0.103 0.965 0.321
H 0.383 0.460 0.129
H 0.074 0.836 0.200
H 0.200 0.132 0.598
H 0.937 0.596 0.804
H 0.550 0.828 0.645
H 0.241 0.204 0.716
N 0.471 0.689 0.417
N 0.671 0.048 0.999
N 0.304 0.322 0.900
N 0.838 0.416 0.516
Mg has 6 H/N at 1.91–2.19 Å; Ti has 6 or 7 H/N at 1.85–2.13 Å; Ti–Ti contacts of 2.97–3.01 Å.
Volume 9.33 Å³/atom. Energy +4.8 meV/atom.

S31, with 20 atoms in the cell that was calculated:
R3m; a 3.011, b 3.011, c 70.306, α 90.0, β 90.0, γ 120.0
Mg 3a 0.333 0.667 0.940
Mg 3a 0.333 0.667 0.880
Mg 3a 0.000 0.000 0.772
Mg 3a 0.667 0.333 0.715
Ti 3a 0.667 0.333 0.975
Ti 3a 0.333 0.667 0.676
Ti 3a 0.333 0.667 0.807
Ti 3a 0.667 0.333 0.841
H 3a 0.000 0.000 0.687
H 3a 0.333 0.667 0.703
H 3a 0.000 0.000 0.892
H 3a 0.667 0.333 0.926
H 3a 0.333 0.667 0.851
H 3a 0.667 0.333 0.868
H 3a 0.000 0.000 0.727
H 3a 0.333 0.667 0.758
N 3a 0.333 0.667 0.992
N 3a 0.000 0.000 0.959
N 3a 0.000 0.000 0.824
N 3a 0.667 0.333 0.791
Mg has 6 or 7 H/N at 1.92–2.18 Å; Ti has 6 or 7 H/N at 1.86–2.13 Å; Ti–Ti contacts of 2.97–3.01 Å.
Volume 9.20 Å³/atom. Energy +4.8 meV/atom.

S32, with 20 atoms in the cell that was calculated:
Cm; a 5.218, b 3.015, c 23.226, α 90.0, β 92.8, γ 90.0
Mg 2a 0.956 0.000 0.818
Mg 2a 0.587 0.000 0.656
Mg 2a 0.851 0.000 0.328
Mg 2a 0.693 0.000 0.147
Ti 2a 0.898 0.000 0.550
Ti 2a 0.315 0.000 0.936
Ti 2a 0.004 0.000 0.040
Ti 2a 0.209 0.000 0.446
H 2a 0.975 0.000 0.906
H 2a 0.930 0.000 0.698
H 2a 0.298 0.000 0.856
H 2a 0.615 0.000 0.783
H 2a 0.869 0.000 0.416
H 2a 0.036 0.000 0.188
H 2a 0.192 0.000 0.365
H 2a 0.509 0.000 0.292
N 2a 0.242 0.000 0.600
N 2a 0.660 0.000 0.989
N 2a 0.348 0.000 0.090
N 2a 0.553 0.000 0.499
Mg has 6 or 7 H/N at 1.91–2.18 Å; Ti has 6 or 7 H/N at 1.87–2.13 Å; Ti–Ti contacts of 2.96–3.01 Å.
Volume 9.12 Å³/atom. Energy +4.8 meV/atom.

S33, with 20 atoms in the cell that was calculated:
Cm; a 5.216, b 3.014, c 23.322, α 90.0, β 92.5, γ 90.0
Mg 2a 0.938 0.000 0.275
Mg 2a 0.433 0.000 0.096
Mg 2a 0.035 0.000 0.769
Mg 2a 0.669 0.000 0.602
Ti 2a 0.079 0.000 0.990
Ti 2a 0.294 0.000 0.393
Ti 2a 0.981 0.000 0.496
Ti 2a 0.725 0.000 0.887
H 2a 0.955 0.000 0.363
H 2a 0.108 0.000 0.138
H 2a 0.278 0.000 0.312
H 2a 0.596 0.000 0.239
H 2a 0.053 0.000 0.857
H 2a 0.010 0.000 0.644
H 2a 0.709 0.000 0.806
H 2a 0.362 0.000 0.734
N 2a 0.755 0.000 0.040
N 2a 0.638 0.000 0.445
N 2a 0.324 0.000 0.546
N 2a 0.402 0.000 0.939
Mg has 6 or 7 H/N at 1.92–2.18 Å; Ti has 6 or 7 H/N at 1.87–2.13 Å; Ti–Ti contacts of 2.96–3.01 Å.
Volume 9.16 Å³/atom. Energy +5.2 meV/atom.

S34, with 30 atoms in the cell that was calculated:
P1; a 3.013, b 3.013, c 34.943, α 87.6, β 87.6, γ 60.0
Mg 0.027 0.006 0.973
Mg 0.624 0.600 0.191
Mg 0.906 0.893 0.313
Mg 0.525 0.516 0.432
Mg 0.456 0.443 0.651
Mg 0.094 0.077 0.758
Ti 0.717 0.697 0.898
Ti 0.336 0.314 0.051
Ti 0.980 0.958 0.120
Ti 0.169 0.159 0.504
Ti 0.814 0.802 0.573
Ti 0.405 0.387 0.829
H 0.353 0.332 0.996
H 0.700 0.680 0.951
H 0.377 0.357 0.918
H 0.009 0.987 0.031
H 0.564 0.551 0.339
H 0.248 0.235 0.286
H 0.949 0.925 0.217
H 0.200 0.191 0.406
H 0.116 0.102 0.674
H 0.797 0.785 0.626
H 0.141 0.129 0.594
H 0.436 0.419 0.730
N 0.658 0.636 0.086
N 0.303 0.280 0.152
N 0.846 0.836 0.471
N 0.492 0.481 0.538
N 0.749 0.731 0.796
N 0.061 0.042 0.863
Mg has 6 or 7 H/N at 1.91–2.21 Å; Ti has 6 or 7 H/N at 1.85–2.13 Å; Ti–Ti contacts of 2.96–3.01 Å.
Volume 9.15 Å³/atom. Energy +5.9 meV/atom.

S35, with 30 atoms in the cell that was calculated:
P3m1; a 3.014, b 3.014, c 34.208, α 90.0, β 90.0, γ 120.0
Mg 1c 0.667 0.333 0.039
Mg 1a 0.000 0.000 0.149
Mg 1a 0.000 0.000 0.371
Mg 1c 0.667 0.333 0.484
Mg 1a 0.000 0.000 0.784
Mg 1b 0.333 0.667 0.895
Ti 1b 0.333 0.667 0.228
Ti 1c 0.667 0.333 0.299
Ti 1a 0.000 0.000 0.564
Ti 1b 0.333 0.667 0.634
Ti 1c 0.667 0.333 0.705
Ti 1a 0.000 0.000 0.967
H 1b 0.333 0.667 0.174
H 1c 0.667 0.333 0.126
H 1a 0.000 0.000 0.068
H 1c 0.667 0.333 0.207
H 1a 0.000 0.000 0.510
H 1b 0.333 0.667 0.461
H 1c 0.667 0.333 0.399
H 1b 0.333 0.667 0.543
H 1b 0.333 0.667 0.808
H 1c 0.667 0.333 0.759
H 1b 0.333 0.667 0.726
H 1a 0.000 0.000 0.866
N 1a 0.000 0.000 0.264
N 1b 0.333 0.667 0.333
N 1c 0.667 0.333 0.600
N 1a 0.000 0.000 0.669
N 1c 0.667 0.333 0.933
N 1b 0.333 0.667 0.001
Mg has 6 H/N at 1.91–2.18 Å; Ti has 6 or 7 H/N at 1.85–2.14 Å; Ti–Ti contacts of 2.97–3.01 Å.
Volume 8.97 Å³/atom. Energy +6.6 meV/atom.

S36, with 10 atoms in the cell that was calculated:
R3m; a 3.011, b 3.011, c 35.443, α 90.0, β 90.0, γ 120.0
Mg 3a 0.667 0.333 0.265
Mg 3a 0.000 0.000 0.049
Ti 3a 0.000 0.000 0.195
Ti 3a 0.333 0.667 0.127
H 3a 0.000 0.000 0.107
H 3a 0.667 0.333 0.026
H 3a 0.333 0.667 0.074
H 3a 0.000 0.000 0.292
N 3a 0.667 0.333 0.161
N 3a 0.333 0.667 0.227
Mg has 6 or 7 H/N at 1.93–2.18 Å; Ti has 6 or 7 H/N at 1.87–2.13 Å; Ti–Ti contacts of 2.97–3.01 Å.
Volume 9.28 Å³/atom. Energy +6.6 meV/atom.

S37, with 30 atoms in the cell that was calculated:
Cm; a 5.220, b 3.014, c 34.703, α 90.0, β 90.0, γ 90.0
Mg 2a 0.683 0.000 0.974
Mg 2a 0.350 0.000 0.866
Mg 2a 0.682 0.000 0.645
Mg 2a 0.350 0.000 0.529
Mg 2a 0.351 0.000 0.192
Mg 2a 0.019 0.000 0.411
Ti 2a 0.017 0.000 0.114
Ti 2a 0.349 0.000 0.717
Ti 2a 0.016 0.000 0.786
Ti 2a 0.352 0.000 0.339
Ti 2a 0.685 0.000 0.270
Ti 2a 0.350 0.000 0.045
H 2a 0.018 0.000 0.169
H 2a 0.683 0.000 0.889
H 2a 0.349 0.000 0.946
H 2a 0.350 0.000 0.806
H 2a 0.016 0.000 0.841
H 2a 0.684 0.000 0.554
H 2a 0.349 0.000 0.619
H 2a 0.353 0.000 0.437
H 2a 0.017 0.000 0.502
H 2a 0.685 0.000 0.215
H 2a 0.352 0.000 0.250
H 2a 0.351 0.000 0.134
N 2a 0.683 0.000 0.751
N 2a 0.016 0.000 0.012
N 2a 0.686 0.000 0.372
N 2a 0.016 0.000 0.684
N 2a 0.684 0.000 0.079
N 2a 0.019 0.000 0.305
Mg has 6 to 8 H/N at 1.92–2.21 Å; Ti has 6 or 7 H/N at 1.87–2.13 Å; Ti–Ti contacts of 2.96–3.01 Å.
Volume 9.10 Å³/atom. Energy +6.6 meV/atom.

S81, with 40 atoms in the cell that was calculated:
P1; a 5.216, b 6.006, c 12.439, α 83.1, β 79.9, γ 90.0
Mg 0.140 0.426 0.275
Mg 0.894 0.119 0.485
Mg 0.478 0.226 0.098
Mg 0.390 0.373 0.487
Mg 0.965 0.968 0.109
Mg 0.894 0.628 0.485
Mg 0.478 0.715 0.098
Mg 0.404 0.875 0.481
Ti 0.397 0.025 0.878
Ti 0.645 0.824 0.684
Ti 0.897 0.276 0.880
Ti 0.145 0.074 0.683
Ti 0.396 0.525 0.879
Ti 0.647 0.324 0.683
Ti 0.898 0.774 0.880
Ti 0.145 0.574 0.683
H 0.839 0.243 0.034
H 0.541 0.763 0.934
H 0.119 0.187 0.188
H 0.765 0.896 0.397
H 0.328 0.488 0.030
H 0.041 0.011 0.936
H 0.503 0.445 0.199
H 0.256 0.174 0.390
H 0.839 0.730 0.034
H 0.540 0.260 0.934
H 0.119 0.709 0.188
H 0.813 0.399 0.385
H 0.328 0.986 0.033
H 0.040 0.509 0.940
H 0.600 0.951 0.176
H 0.256 0.621 0.390
N 0.773 0.050 0.779
N 0.520 0.100 0.583
N 0.272 0.301 0.779
N 0.018 0.348 0.586
N 0.773 0.550 0.779
N 0.521 0.598 0.583
N 0.272 0.800 0.779
N 0.025 0.849 0.583
Mg has 4 to 7 H/N at 1.91–2.14 Å (uncounted ones from 2.04); Ti has 6 or 7 H/N at 1.84–2.14 Å; Ti–Ti contacts of 2.93–3.02 Å.
Volume 9.52 Å³/atom. Energy +9.9 meV/atom.
By those neighbours, the Mg polyhedra share corners and edges with one another and form sheets; the Ti polyhedra share corners and edges with one another and form sheets. All the bonds between cations and anions together form a three-dimensional network.

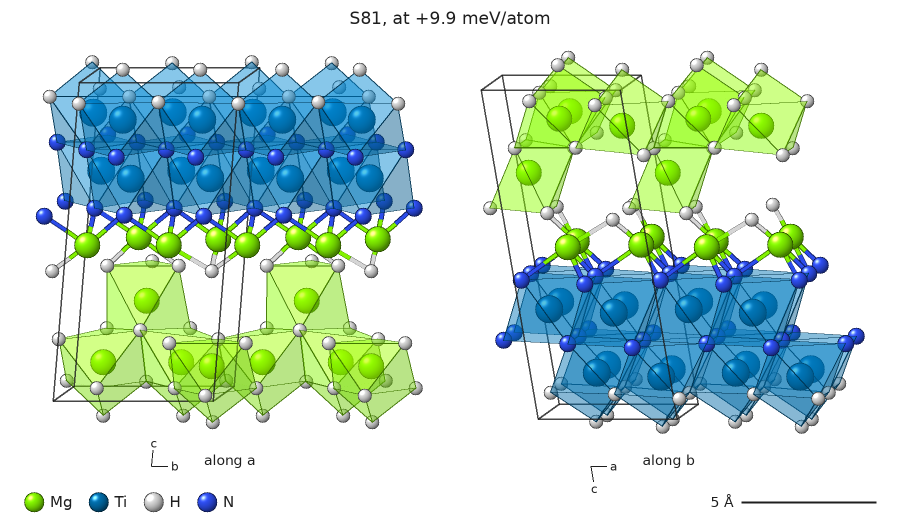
S81, at +9.9 meV/atom, seen along a (left) and along b (right), with its conventional cell outlined. Polyhedra are drawn round Mg and Ti where four to nine neighbours enclose it.

S94, with 40 atoms in the cell that was calculated:
Pm; a 5.208, b 6.000, c 12.258, α 90.0, β 96.5, γ 90.0
Mg 2c 0.740 0.245 0.289
Mg 1b 0.091 0.500 0.678
Mg 1b 0.254 0.500 0.305
Mg 2c 0.583 0.746 0.679
Mg 1a 0.084 0.000 0.692
Mg 1a 0.049 0.000 0.466
Ti 2c 0.357 0.251 0.077
Ti 2c 0.971 0.252 0.881
Ti 1b 0.858 0.500 0.076
Ti 1b 0.470 0.500 0.880
Ti 1a 0.855 0.000 0.077
Ti 1a 0.473 0.000 0.881
H 2c 0.386 0.246 0.229
H 1b 0.544 0.500 0.137
H 1b 0.608 0.500 0.369
H 2c 0.085 0.262 0.382
H 1b 0.907 0.500 0.229
H 2c 0.038 0.752 0.136
H 2c 0.910 0.775 0.588
H 1b 0.397 0.500 0.594
H 1a 0.538 0.000 0.137
H 1a 0.355 0.000 0.583
H 1a 0.909 0.000 0.226
H 1a 0.697 0.000 0.391
N 1b 0.164 0.500 0.976
N 1b 0.782 0.500 0.780
N 2c 0.663 0.750 0.976
N 2c 0.280 0.749 0.783
N 1a 0.163 0.000 0.977
N 1a 0.772 0.000 0.781
Mg has 3 to 6 H/N at 1.90–2.19 Å (uncounted ones from 2.01); Ti has 6 or 7 H/N at 1.82–2.15 Å; Ti–Ti contacts of 2.93–3.02 Å.
Volume 9.51 Å³/atom. Energy +12.2 meV/atom.
By those neighbours, the Mg polyhedra share corners and edges with one another and form sheets; the Ti polyhedra share corners and edges with one another and form sheets. All the bonds between cations and anions together form sheets.

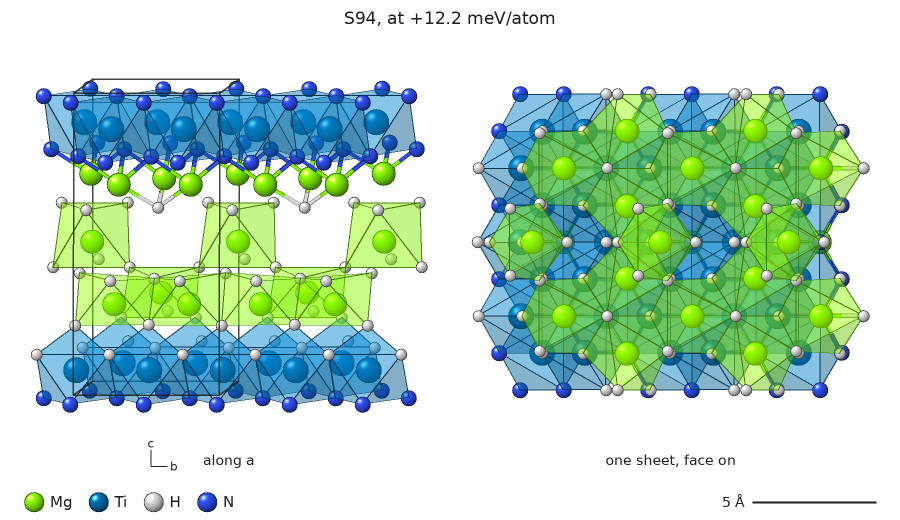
S94, at +12.2 meV/atom, seen along a (left) and as one sheet, face on (right), with its conventional cell outlined. Polyhedra are drawn round Mg and Ti where four to nine neighbours enclose it.

S95, with 30 atoms in the cell that was calculated:
P1; a 5.201, b 5.201, c 12.450, α 78.9, β 89.1, γ 60.3
Mg 0.366 0.320 0.946
Mg 0.846 0.961 0.559
Mg 0.700 0.655 0.946
Mg 0.187 0.303 0.559
Mg 0.039 0.982 0.946
Mg 0.321 0.770 0.732
Ti 0.467 0.424 0.339
Ti 0.750 0.205 0.143
Ti 0.799 0.755 0.339
Ti 0.085 0.537 0.143
Ti 0.135 0.088 0.338
Ti 0.418 0.869 0.143
H 0.508 0.340 0.492
H 0.183 0.584 0.649
H 0.044 0.711 0.850
H 0.813 0.057 0.393
H 0.831 0.663 0.492
H 0.535 0.936 0.649
H 0.342 0.010 0.850
H 0.147 0.391 0.393
H 0.173 0.999 0.489
H 0.975 0.141 0.658
H 0.632 0.423 0.844
H 0.480 0.722 0.400
N 0.108 0.814 0.238
N 0.394 0.593 0.046
N 0.442 0.148 0.238
N 0.725 0.931 0.041
N 0.775 0.481 0.238
N 0.057 0.264 0.041
Mg has 4 to 7 H/N at 1.91–2.13 Å (uncounted ones from 2.05); Ti has 6 or 7 H/N at 1.84–2.15 Å; Ti–Ti contacts of 2.93–3.02 Å.
Volume 9.53 Å³/atom. Energy +12.4 meV/atom.
By those neighbours, the Mg polyhedra share corners and edges with one another and form sheets; the Ti polyhedra share corners and edges with one another and form sheets. All the bonds between cations and anions together form a three-dimensional network.

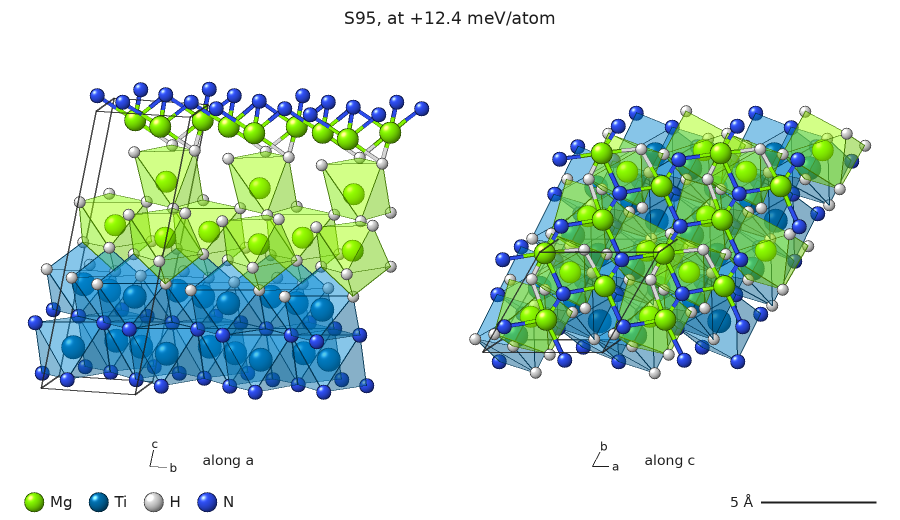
S95, at +12.4 meV/atom, seen along a (left) and along c (right), with its conventional cell outlined. Polyhedra are drawn round Mg and Ti where four to nine neighbours enclose it.

The lowest state's formation energy from the elements is -0.800 eV per atom. It lies at +61.1 meV/atom against the lowest mixture of the competing phases that were tried. At 0 K in this potential, MgTiH2N is unstable against decomposition into MgH2 and TiN. In this potential, at 100, 200, 300 and 450 K MgTiH2N is unstable, and would split into MgH2 and TiN; at 600, 750 and 900 K it is unstable, and would split into Mg, TiN and H2 gas.
